# Growing a film: the amorphous limit and substrates: TiSi3PbSe9, polymorph F2

The nominal charges in TiSi3PbSe9 are Ti +4, Si +4, Pb +2 and Se -2.

Five copies of S1, of 112 atoms each, were melted in the learned potential at 2500 K, which is superheated and no melting point, and held there for 8 ps. Each liquid was relaxed as it stood, and also cooled from 1875 to 500 K at 43 K/ps and then relaxed.

To melt it, the crystal was expanded and heated in steps. The slowest element's mean square displacement in each step, as the median of the five, and then in each held liquid over its second half:
```
1200 K  0.81 Å²
1600 K  0.92 Å²
2000 K  2.12 Å²
2500 K  9.28 Å²
in the liquids: 15.3 11.9 13.1 10.2 15.0 Å²
```

Energies in meV/atom at 0 K. Strongest Bragg peak (S1 has 0.91; above 0.5 not counted as a glass). Share of the nominal anions bonded to another one.
```
melt  quench   E - E(S1)  V/V(S1)  Bragg peak  paired anions
   1  at once     +180.5     1.12        0.14           0.26
   2  at once     +210.9     1.04        0.17           0.39
   3  at once     +220.3     1.11        0.15           0.36
   4  at once     +214.4     1.20        0.19           0.25
   5  at once     +244.2     1.10        0.12           0.36
   1  cooled       +87.4     1.12        0.18           0.07
   2  cooled      +133.5     1.19        0.18           0.17
   3  cooled      +103.9     1.16        0.13           0.19
   4  cooled      +118.4     1.16        0.19           0.15
   5  cooled       +97.7     1.15        0.19           0.08
at once: 5 glasses, lowest +180.5, mean +214.1, standard deviation 22.8
cooled: 5 glasses, lowest +87.4, mean +108.2, standard deviation 18.1
```

The samples are small and were cooled in picoseconds, so a real amorphous film would lie lower, and the limit is an upper bound. The standard deviation is between melts, and leaves out the error of the potential. Only lattices were compared, with nothing calculated of the interface or of reactions at it. Matches in large cells often arise by chance. The glasses have more bonds between anions than the crystal, so they aren't quite the same compound in another arrangement.

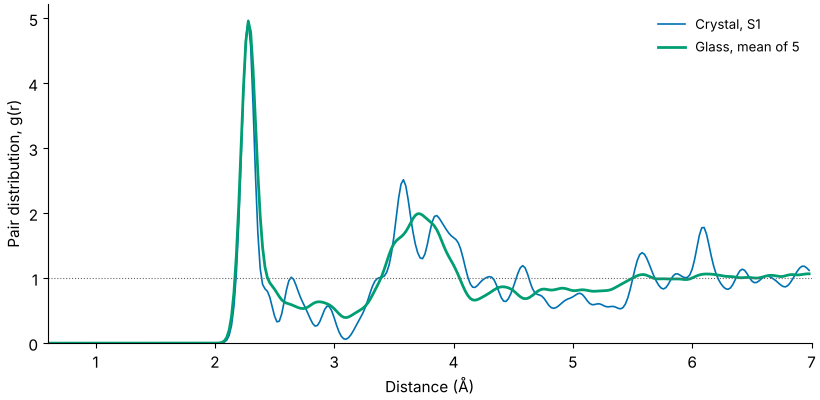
The pair distribution of all atoms in S1 and in the cooled glasses, broadened by 0.05 Å.

Each close polymorph's matches follow. Planes are indexed in the conventional cell on the first line, and a positive strain stretches the film.

```
F2: P-1, a b c 6.136 14.655 16.666, angles 84.2 88.1 87.7, from DFT, at this ordering's positions with shared sites taken as one
substrates that match: 0 of 29
```

```
F1: Cm, a b c 18.454 3.646 34.468, angles 90.0 104.4 90.0, from DFT, at this ordering's positions with shared sites taken as one
substrates that match: 0 of 29
```

```
S59: P1, a b c 6.364 10.510 13.071, angles 112.6 98.9 92.5, from DFT
substrates that match: 0 of 29
```

```
S96: P1, a b c 6.543 12.176 15.980, angles 101.6 95.2 93.9, from DFT
substrate  face        film plane  cells, film:substrate  area (Å²)  film's strains (%)
MgO        (0 0 1)     (0 1 0)                      1:12      105.2  +1.31 -0.30
Cu         (1 1 1)     (0 1 0)                      1:19      104.3  +1.82 -1.61
Si         (1 1 0)     (0 1 0)                       1:5      104.4  +3.00 -2.63
substrates that match: 3 of 29
```

```
S56: P1, a b c 6.335 10.485 13.079, angles 68.0 78.9 87.7, from DFT
substrate  face        film plane  cells, film:substrate  area (Å²)  film's strains (%)
AlN        (0 0 0 1)   (0 1 1)                      1:10       83.3  +2.68 -2.85
substrates that match: 1 of 29
```

```
S91: P1, a b c 6.351 10.628 12.233, angles 81.8 80.2 87.1, from DFT
substrate  face        film plane  cells, film:substrate  area (Å²)  film's strains (%)
LiF        (0 0 1)     (0 1 1)                      1:12       94.9  +1.37 -1.32
ZnO        (0 0 0 1)   (0 1 -1)                     1:12      108.5  +2.38 -2.50
substrates that match: 2 of 29
```

```
S97: P1, a b c 6.355 10.560 12.392, angles 104.8 95.2 92.9, from DFT
substrate  face        film plane  cells, film:substrate  area (Å²)  film's strains (%)
ZnO        (0 0 0 1)   (0 1 -1)                     1:10       90.4  +1.72 +0.07
substrates that match: 1 of 29
```

```
S108: P1, a b c 6.348 10.608 12.428, angles 97.5 102.1 92.9, from DFT
substrate  face        film plane  cells, film:substrate  area (Å²)  film's strains (%)
LiF        (0 0 1)     (0 1 1)                      1:14      110.7  +2.67 -1.41
substrates that match: 1 of 29
```

```
S17: Pm, a b c 11.942 3.608 18.158, angles 90.0 108.3 90.0, from DFT
substrates that match: 0 of 29
```

```
S15: Cm, a b c 18.479 3.634 12.680, angles 90.0 116.4 90.0, from DFT
substrate  face        film plane  cells, film:substrate  area (Å²)  film's strains (%)
InP        (1 1 1)     (1 0 0)                       2:6       90.0  -0.80 -1.52
MgO        (1 1 0)     (2 0 -1)                      2:7       86.8  +2.68 -2.43
Pt         (1 1 1)     (1 0 0)                      2:14       93.6  +1.13 +0.40
substrates that match: 3 of 29
```

```
S23: Pm, a b c 12.046 3.624 17.975, angles 90.0 108.0 90.0, from DFT
substrates that match: 0 of 29
```

```
S13: P1, a b c 7.250 9.266 12.480, angles 108.5 98.5 101.2, from DFT
substrate  face        film plane  cells, film:substrate  area (Å²)  film's strains (%)
Cu         (1 1 1)     (1 0 0)                      1:20      109.8  +2.75 -2.57
substrates that match: 1 of 29
```

```
S21: Cm, a b c 30.608 3.633 6.660, angles 90.0 90.4 90.0, from DFT
substrates that match: 0 of 29
```

```
S26: Cm, a b c 18.123 10.847 12.409, angles 90.0 111.0 90.0, from DFT
substrate  face        film plane  cells, film:substrate  area (Å²)  film's strains (%)
SiC        (0 0 0 1)   (0 0 1)                      1:12       98.2  +1.77 -1.83
MgO        (1 1 1)     (0 0 1)                      1:13       98.7  +2.01 -1.60
LaAlO3     (0 0 0 1)   (0 0 1)                       1:4       99.2  +2.28 -1.34
Ge         (1 1 1)     (0 0 1)                       1:7       96.9  +1.09 -2.48
GaAs       (1 1 1)     (0 0 1)                       1:7       96.7  +1.01 -2.57
AlN        (0 0 0 1)   (0 0 1)                      1:12      100.0  +2.68 -0.96
substrates that match: 6 of 29
```

Those substrates' conventional cells, in Å, as relaxed in r²SCAN+rVV10:
```
MgO      Fm-3m     4.187 4.187 4.187
Cu       Fm-3m     3.561 3.561 3.561
Si       Fd-3m     5.434 5.434 5.434
AlN      P6_3mc    3.101 3.101 4.969
LiF      Fm-3m     3.977 3.977 3.977
ZnO      P6_3mc    3.231 3.231 5.201
InP      F-43m     5.887 5.887 5.887
Pt       Fm-3m     3.929 3.929 3.929
SiC      P6_3mc    3.074 3.074 10.063
LaAlO3   R-3c      5.351 5.351 13.075
Ge       Fd-3m     5.654 5.654 5.654
GaAs     F-43m     5.649 5.649 5.649
```
